# Local structure and the atoms' vibrations: Zr2Si3Se9O, polymorph S1

The nominal charges in Zr2Si3Se9O are Zr +4, Si +4, Se -2 and O -2.

The phonons here are calculated in the learned interatomic potential that was used for the structure search.

Total scattering and X-ray absorption fine structure see distances between atoms, blurred by vibration. Neighbours tend to move together, so the blur is less than their separate motions would give. For two atoms joined by the unit vector d, the mean square relative displacement is σ² = d·U₁·d + d·U₂·d − 2⟨(d·u₁)(d·u₂)⟩, where U is an atom's own mean square displacement and the last term is summed over all the phonons with their phases.

## Polymorph S1

The phonons are the learned potential's, from a supercell of 1260 atoms and a mesh of 22×6×4 wave vectors. Distances are those of its static structure, with no thermal expansion.

### Near contacts

Each row is a set of contacts that symmetry makes equal, in the first shell of its two elements. Two elements are listed if their shortest distance is within 1.25 times the larger of their nearest-neighbour distances. A shell ends at the widest gap in their distances that begins within 1.35 times the shortest. σ² is in Å². The last column is the share of the two atoms' separate motion at 300 K that their moving together removes.

| Pair | Length (Å) | In the primitive cell | σ² at 20 K | σ² at 100 K | σ² at 200 K | σ² at 300 K | σ² at 450 K | σ² at 600 K | Correlation |
| --- | --- | --- | --- | --- | --- | --- | --- | --- | --- |
| Si–O | 1.617 | 1 | 0.0018 | 0.0018 | 0.0018 | 0.0019 | 0.0021 | 0.0023 | 94% |
| Si–O | 1.620 | 1 | 0.0018 | 0.0018 | 0.0018 | 0.0019 | 0.0021 | 0.0024 | 94% |
| Si–O | 1.621 | 1 | 0.0018 | 0.0018 | 0.0018 | 0.0019 | 0.0021 | 0.0024 | 94% |
| Si–O | 1.622 | 1 | 0.0018 | 0.0018 | 0.0018 | 0.0019 | 0.0021 | 0.0024 | 94% |
| Si–O | 1.623 | 1 | 0.0018 | 0.0018 | 0.0018 | 0.0019 | 0.0021 | 0.0024 | 93% |
| Si–O | 1.625 | 1 | 0.0018 | 0.0018 | 0.0018 | 0.0019 | 0.0021 | 0.0024 | 93% |
| Si–Se | 2.256 | 1 | 0.0020 | 0.0020 | 0.0023 | 0.0028 | 0.0037 | 0.0047 | 91% |
| Si–Se | 2.256 | 1 | 0.0020 | 0.0020 | 0.0023 | 0.0028 | 0.0037 | 0.0047 | 88% |
| Si–Se | 2.261 | 1 | 0.0020 | 0.0020 | 0.0023 | 0.0029 | 0.0038 | 0.0048 | 90% |
| Si–Se | 2.262 | 1 | 0.0020 | 0.0020 | 0.0023 | 0.0028 | 0.0038 | 0.0048 | 90% |
| Si–Se | 2.263 | 1 | 0.0020 | 0.0021 | 0.0024 | 0.0029 | 0.0038 | 0.0048 | 93% |
| Si–Se | 2.268 | 1 | 0.0020 | 0.0021 | 0.0024 | 0.0029 | 0.0038 | 0.0049 | 91% |
| Si–Se | 2.269 | 1 | 0.0020 | 0.0021 | 0.0024 | 0.0029 | 0.0039 | 0.0050 | 88% |
| Si–Se | 2.269 | 1 | 0.0020 | 0.0021 | 0.0024 | 0.0029 | 0.0039 | 0.0050 | 91% |
| Si–Se | 2.269 | 1 | 0.0020 | 0.0021 | 0.0024 | 0.0029 | 0.0039 | 0.0049 | 89% |
| Si–Se | 2.272 | 1 | 0.0020 | 0.0021 | 0.0024 | 0.0029 | 0.0039 | 0.0050 | 90% |
| Si–Se | 2.273 | 1 | 0.0021 | 0.0021 | 0.0024 | 0.0030 | 0.0040 | 0.0050 | 92% |
| Si–Se | 2.274 | 1 | 0.0021 | 0.0021 | 0.0024 | 0.0030 | 0.0040 | 0.0051 | 93% |
| Si–Se | 2.280 | 2 | 0.0020 | 0.0021 | 0.0024 | 0.0029 | 0.0038 | 0.0049 | 85% |
| Si–Se | 2.281 | 2 | 0.0020 | 0.0021 | 0.0024 | 0.0029 | 0.0038 | 0.0049 | 85% |
| Si–Se | 2.282 | 2 | 0.0020 | 0.0021 | 0.0024 | 0.0029 | 0.0039 | 0.0049 | 86% |
| Si–Se | 2.282 | 2 | 0.0020 | 0.0021 | 0.0024 | 0.0029 | 0.0039 | 0.0049 | 86% |
| Si–Se | 2.284 | 2 | 0.0020 | 0.0021 | 0.0024 | 0.0029 | 0.0039 | 0.0050 | 85% |
| Si–Se | 2.285 | 2 | 0.0020 | 0.0021 | 0.0024 | 0.0029 | 0.0039 | 0.0050 | 85% |
| Si–Se | 2.292 | 2 | 0.0021 | 0.0021 | 0.0025 | 0.0030 | 0.0040 | 0.0051 | 83% |
| Si–Se | 2.297 | 2 | 0.0021 | 0.0022 | 0.0025 | 0.0031 | 0.0041 | 0.0053 | 84% |
| Si–Se | 2.298 | 2 | 0.0021 | 0.0022 | 0.0025 | 0.0031 | 0.0042 | 0.0053 | 84% |
| Zr–Se | 2.629 | 2 | 0.0018 | 0.0021 | 0.0031 | 0.0042 | 0.0061 | 0.0080 | 78% |
| Zr–Se | 2.642 | 2 | 0.0019 | 0.0023 | 0.0034 | 0.0047 | 0.0068 | 0.0089 | 78% |
| Zr–Se | 2.644 | 2 | 0.0019 | 0.0022 | 0.0033 | 0.0046 | 0.0066 | 0.0087 | 78% |
| Zr–Se | 2.650 | 2 | 0.0020 | 0.0025 | 0.0037 | 0.0052 | 0.0075 | 0.0099 | 75% |
| Zr–Se | 2.652 | 2 | 0.0020 | 0.0024 | 0.0036 | 0.0050 | 0.0073 | 0.0096 | 76% |
| Zr–Se | 2.662 | 2 | 0.0020 | 0.0025 | 0.0037 | 0.0052 | 0.0075 | 0.0099 | 73% |
| Zr–Se | 2.737 | 1 | 0.0020 | 0.0024 | 0.0037 | 0.0051 | 0.0074 | 0.0098 | 78% |
| Zr–Se | 2.748 | 1 | 0.0021 | 0.0025 | 0.0039 | 0.0054 | 0.0079 | 0.0104 | 79% |
| Zr–Se | 2.751 | 1 | 0.0021 | 0.0026 | 0.0039 | 0.0055 | 0.0080 | 0.0105 | 80% |
| Zr–Se | 2.758 | 2 | 0.0020 | 0.0024 | 0.0036 | 0.0050 | 0.0073 | 0.0096 | 75% |
| Zr–Se | 2.774 | 2 | 0.0021 | 0.0025 | 0.0038 | 0.0053 | 0.0077 | 0.0102 | 74% |
| Zr–Se | 2.775 | 2 | 0.0021 | 0.0026 | 0.0039 | 0.0055 | 0.0080 | 0.0105 | 75% |
| Zr–Se | 2.778 | 1 | 0.0023 | 0.0029 | 0.0045 | 0.0063 | 0.0092 | 0.0122 | 74% |
| Zr–Se | 2.779 | 1 | 0.0023 | 0.0028 | 0.0044 | 0.0062 | 0.0090 | 0.0119 | 77% |
| Zr–Se | 2.782 | 2 | 0.0023 | 0.0029 | 0.0046 | 0.0065 | 0.0095 | 0.0126 | 70% |
| Zr–Se | 2.783 | 1 | 0.0023 | 0.0029 | 0.0046 | 0.0065 | 0.0095 | 0.0125 | 76% |
| Zr–Se | 2.792 | 2 | 0.0023 | 0.0029 | 0.0046 | 0.0066 | 0.0096 | 0.0127 | 69% |
| Zr–Se | 2.794 | 2 | 0.0023 | 0.0030 | 0.0047 | 0.0067 | 0.0098 | 0.0129 | 71% |
| Zr–Se | 2.798 | 2 | 0.0022 | 0.0027 | 0.0041 | 0.0058 | 0.0084 | 0.0111 | 74% |
| Zr–Se | 2.800 | 2 | 0.0022 | 0.0027 | 0.0041 | 0.0058 | 0.0085 | 0.0112 | 74% |
| Zr–Se | 2.801 | 2 | 0.0022 | 0.0027 | 0.0043 | 0.0060 | 0.0087 | 0.0115 | 74% |
| Zr–Se | 2.807 | 2 | 0.0023 | 0.0030 | 0.0047 | 0.0066 | 0.0097 | 0.0128 | 72% |
| Zr–Se | 2.813 | 2 | 0.0024 | 0.0031 | 0.0050 | 0.0071 | 0.0104 | 0.0137 | 72% |
| Zr–Se | 2.821 | 2 | 0.0024 | 0.0031 | 0.0050 | 0.0072 | 0.0105 | 0.0138 | 70% |

Where a shell is narrow, a measurement sees its thermal σ² and the static variance of its lengths added together. By kind, and split at any gap of over 0.2 Å, these are:

| Pair | Contacts in the primitive cell | Mean length (Å) | Static variance (Å²) | Thermal σ² at 20 K (Å²) | At 300 K | Range of lengths (Å) | Range of σ² at 300 K |
| --- | --- | --- | --- | --- | --- | --- | --- |
| Si–O | 6 | 1.621 | 0.0000 | 0.0018 | 0.0019 | 1.617 to 1.625 | 0.0019 to 0.0019 |
| Si–Se | 30 | 2.278 | 0.0001 | 0.0020 | 0.0029 | 2.256 to 2.298 | 0.0028 to 0.0031 |
| Zr–Se | 42 | 2.747 | 0.0044 | 0.0021 | 0.0057 | 2.629 to 2.821 | 0.0042 to 0.0072 |

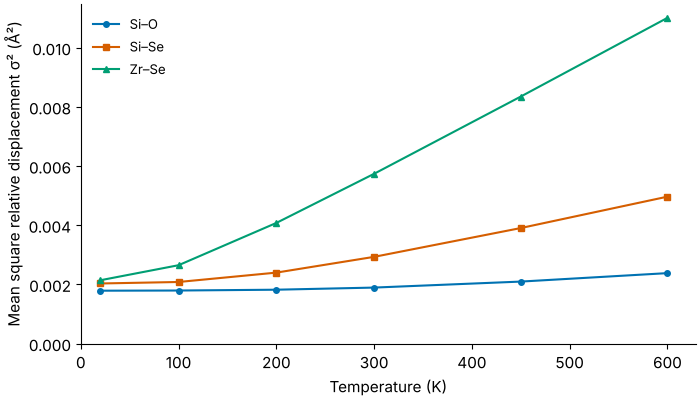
The mean σ² of each kind of near contact in S1. A stiff bond has a small value that rises slowly.

### Pair distribution

Every pair within 13.5 Å adds a Gaussian of variance σ² at its distance. With ρᵢⱼ(r) the pairs of two elements per Å and per atom, each counted from both of its atoms, ρ the atoms per Å³ and w an element's weight, G(r) = Σ wᵢ·wⱼ·ρᵢⱼ(r)/(⟨w⟩²·r) − 4πr·ρ. Here ρ = 1/25.439. For X-rays w is taken as the atomic number, and for neutrons it is the natural element's scattering length in pymatgen's table. At 300 K, in 1/Å²:

| r (Å) | X-rays | neutrons |
| --- | --- | --- |
| 1.20 | −0.59 | −0.59 |
| 1.30 | −0.64 | −0.64 |
| 1.40 | −0.69 | −0.69 |
| 1.50 | −0.74 | −0.72 |
| 1.60 | −0.61 | −0.12 |
| 1.70 | −0.80 | −0.70 |
| 1.80 | −0.89 | −0.89 |
| 1.90 | −0.94 | −0.94 |
| 2.00 | −0.99 | −0.99 |
| 2.10 | −1.02 | −1.02 |
| 2.20 | −0.18 | 0.01 |
| 2.30 | 1.04 | 1.50 |
| 2.40 | −0.98 | −0.93 |
| 2.50 | −1.01 | −1.07 |
| 2.60 | 0.50 | 0.03 |
| 2.70 | 2.25 | 1.29 |
| 2.80 | 2.50 | 1.46 |
| 2.90 | −0.07 | −0.43 |
| 3.00 | −1.28 | −1.27 |
| 3.10 | −1.05 | −0.78 |
| 3.20 | −0.56 | 0.07 |
| 3.30 | 0.10 | 0.59 |
| 3.40 | 1.05 | 1.08 |
| 3.50 | 2.35 | 2.03 |
| 3.60 | 1.91 | 1.67 |
| 3.70 | 0.76 | 0.76 |
| 3.80 | 0.70 | 0.75 |
| 3.90 | 0.50 | 0.57 |
| 4.00 | 0.23 | 0.25 |
| 4.10 | 0.30 | 0.25 |
| 4.20 | 0.14 | 0.15 |
| 4.30 | −0.35 | −0.35 |
| 4.40 | −0.49 | −0.62 |
| 4.50 | −0.49 | −0.67 |
| 4.60 | −0.69 | −0.70 |
| 4.70 | −0.83 | −0.65 |
| 4.80 | −0.96 | −0.75 |
| 4.90 | −1.07 | −0.93 |
| 5.00 | −1.06 | −1.04 |
| 5.10 | −0.85 | −0.90 |
| 5.20 | −0.50 | −0.52 |
| 5.30 | −0.37 | −0.32 |
| 5.40 | −0.55 | −0.49 |
| 5.50 | −0.26 | −0.32 |
| 5.60 | 0.89 | 0.50 |
| 5.70 | 1.77 | 1.20 |
| 5.80 | 1.13 | 0.81 |
| 5.90 | 0.05 | 0.07 |
| 6.00 | −0.27 | −0.12 |
| 6.10 | 0.02 | 0.10 |
| 6.20 | 0.54 | 0.49 |
| 6.30 | 0.87 | 0.76 |
| 6.40 | 1.07 | 0.91 |
| 6.50 | 1.05 | 0.86 |
| 6.60 | 0.64 | 0.55 |
| 6.70 | 0.23 | 0.26 |
| 6.80 | −0.27 | −0.12 |
| 6.90 | −0.74 | −0.51 |
| 7.00 | −0.63 | −0.45 |
| 7.10 | −0.34 | −0.19 |
| 7.20 | −0.58 | −0.33 |
| 7.30 | −0.88 | −0.58 |
| 7.40 | −0.97 | −0.72 |
| 7.50 | −0.71 | −0.60 |
| 7.60 | −0.39 | −0.40 |
| 7.70 | −0.45 | −0.42 |
| 7.80 | −0.63 | −0.54 |
| 7.90 | −0.58 | −0.51 |
| 8.00 | −0.24 | −0.21 |

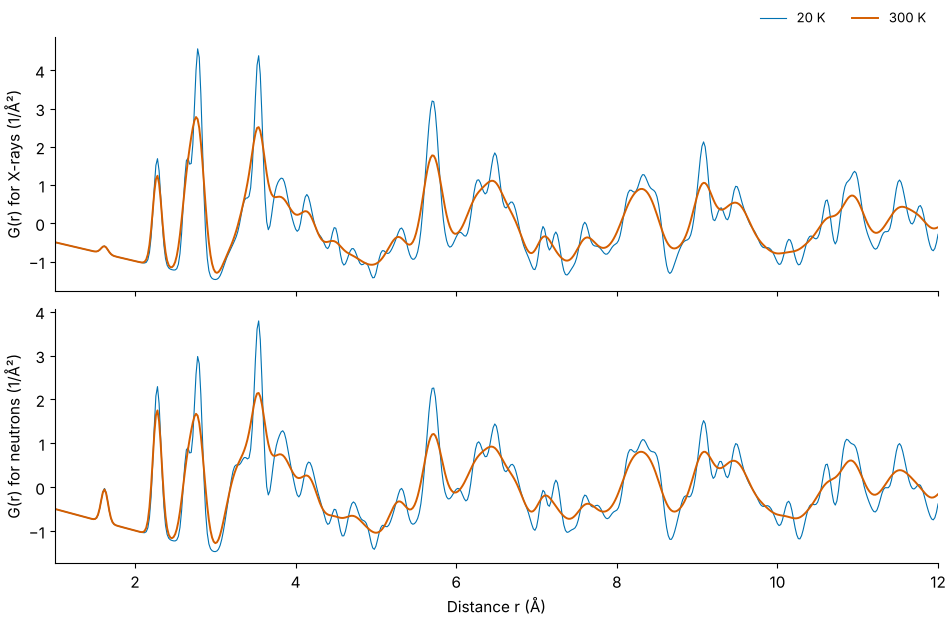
The reduced pair distribution function of S1 at 20 and 300 K, weighted for X-rays and for neutrons. The peaks' widths come from harmonic vibration alone, with no instrument's blur.

### Kinetic energies and isotopes

An atom's kinetic energy K is half of its share of every mode's energy, and its mean force constant is its mass times its mean square angular frequency. K exceeds the classical 3kT/2 by an amount that, when hot, goes as the force constant over the mass, so among one element's sites the stiffest draws the heavy isotopes most. Modes too soft to count elsewhere are given their classical energy here. For a nominal isotope one unit heavier than the element's mean mass m, whether or not it has one, ln β = (K/kT − 3/2)/(m + 1), to first order in the mass. For the first site below at 300 K that is (59.478/25.852 − 1.5)/(16.00 + 1) = 47.10×10⁻³. Between two phases at equilibrium the difference of their 1000 ln β is the vibrational part of the fractionation, per thousand. In the heaviest elements the nucleus's size matters more.

| Element | Atoms | Nearest neighbour (Å) | K at 20 K (meV) | K at 300 K | K at 600 K | Force constant (N/m) | 1000 ln β at 300 K | At 600 K |
| --- | --- | --- | --- | --- | --- | --- | --- | --- |
| O | 1 | 1.620 | 44.165 | 59.478 | 89.970 | 342 | 47.10 | 14.12 |
| O | 1 | 1.617 | 44.323 | 59.683 | 90.128 | 347 | 47.57 | 14.30 |
| O | 1 | 1.622 | 44.280 | 59.421 | 89.900 | 340 | 46.97 | 14.04 |
| Si | 1 | 1.623 | 39.550 | 53.283 | 85.503 | 368 | 19.29 | 5.28 |
| Si | 1 | 1.617 | 39.970 | 53.595 | 85.697 | 377 | 19.71 | 5.41 |
| Si | 1 | 2.256 | 34.404 | 49.452 | 83.165 | 254 | 14.20 | 3.73 |
| Si | 1 | 1.621 | 39.855 | 53.474 | 85.615 | 373 | 19.55 | 5.36 |
| Si | 1 | 1.625 | 39.731 | 53.376 | 85.553 | 370 | 19.42 | 5.32 |
| Si | 1 | 2.263 | 34.632 | 49.592 | 83.243 | 258 | 14.38 | 3.78 |
| Si | 1 | 1.622 | 39.744 | 53.423 | 85.588 | 372 | 19.48 | 5.34 |
| Si | 1 | 1.620 | 39.900 | 53.526 | 85.650 | 375 | 19.61 | 5.38 |
| Si | 1 | 2.262 | 34.465 | 49.479 | 83.180 | 255 | 14.23 | 3.74 |
| Se | 1 | 2.269 | 14.566 | 40.984 | 78.680 | 142 | 1.07 | 0.27 |
| Se | 1 | 2.282 | 13.949 | 41.138 | 78.770 | 154 | 1.14 | 0.29 |
| Se | 1 | 2.272 | 14.830 | 41.079 | 78.729 | 148 | 1.11 | 0.28 |
| Se | 1 | 2.292 | 13.653 | 41.019 | 78.707 | 146 | 1.08 | 0.28 |
| Se | 1 | 2.256 | 14.563 | 41.067 | 78.726 | 148 | 1.11 | 0.28 |
| Se | 1 | 2.274 | 14.287 | 40.962 | 78.671 | 141 | 1.06 | 0.27 |
| Se | 1 | 2.650 | 14.846 | 40.876 | 78.617 | 133 | 1.02 | 0.26 |
| Se | 1 | 2.642 | 14.716 | 40.843 | 78.600 | 131 | 1.00 | 0.25 |
| Se | 1 | 2.282 | 14.004 | 41.150 | 78.776 | 154 | 1.15 | 0.30 |
| Se | 1 | 2.261 | 14.791 | 41.059 | 78.719 | 147 | 1.10 | 0.28 |
| Se | 1 | 2.284 | 14.009 | 41.139 | 78.770 | 154 | 1.14 | 0.29 |
| Se | 1 | 2.256 | 14.822 | 41.076 | 78.729 | 148 | 1.11 | 0.28 |
| Se | 1 | 2.297 | 13.319 | 40.935 | 78.664 | 140 | 1.04 | 0.27 |
| Se | 1 | 2.263 | 14.263 | 40.985 | 78.684 | 142 | 1.07 | 0.27 |
| Se | 1 | 2.269 | 14.441 | 41.012 | 78.697 | 144 | 1.08 | 0.28 |
| Se | 1 | 2.629 | 15.510 | 41.066 | 78.714 | 146 | 1.11 | 0.28 |
| Se | 1 | 2.662 | 14.433 | 40.757 | 78.556 | 126 | 0.96 | 0.24 |
| Se | 1 | 2.280 | 14.121 | 41.198 | 78.801 | 157 | 1.17 | 0.30 |
| Se | 1 | 2.269 | 14.997 | 41.117 | 78.749 | 150 | 1.13 | 0.29 |
| Se | 1 | 2.285 | 13.822 | 41.108 | 78.755 | 152 | 1.13 | 0.29 |
| Se | 1 | 2.268 | 14.786 | 41.072 | 78.726 | 147 | 1.11 | 0.28 |
| Se | 1 | 2.298 | 13.493 | 40.950 | 78.671 | 141 | 1.05 | 0.27 |
| Se | 1 | 2.262 | 14.491 | 41.035 | 78.710 | 146 | 1.09 | 0.28 |
| Se | 1 | 2.273 | 14.460 | 41.005 | 78.692 | 143 | 1.08 | 0.27 |
| Se | 1 | 2.652 | 14.852 | 40.882 | 78.620 | 134 | 1.02 | 0.26 |
| Se | 1 | 2.644 | 14.660 | 40.832 | 78.595 | 131 | 0.99 | 0.25 |
| Se | 1 | 2.281 | 14.033 | 41.157 | 78.780 | 155 | 1.15 | 0.30 |
| Zr | 1 | 2.650 | 16.041 | 41.341 | 78.857 | 189 | 1.08 | 0.27 |
| Zr | 1 | 2.642 | 16.287 | 41.403 | 78.889 | 194 | 1.10 | 0.28 |
| Zr | 1 | 2.662 | 16.210 | 41.397 | 78.886 | 193 | 1.10 | 0.28 |
| Zr | 1 | 2.629 | 16.300 | 41.416 | 78.895 | 195 | 1.11 | 0.28 |
| Zr | 1 | 2.652 | 15.892 | 41.298 | 78.835 | 186 | 1.06 | 0.27 |
| Zr | 1 | 2.644 | 16.190 | 41.375 | 78.875 | 192 | 1.09 | 0.28 |

## Limits

The motion is harmonic, so the peaks are symmetric. These values have no error bar of their own. No separate long-range electric term is added to the phonons, so the splitting of longitudinal from transverse optical modes is missing at Γ and rough near it.
